# The vibrations of BaMgZnCd2O5

The nominal charges in BaMgZnCd2O5 are Ba +2, Mg +2, Zn +2, Cd +2 and O -2. These are the harmonic vibrations of its low states, in a learned interatomic potential.

## S1, at 0.0 meV/atom

Harmonic phonons, in a supercell of 180 atoms: the mean frequency is 8.36 THz and the highest 20.02 THz.
This small supercell only interpolates most wave vectors, so imaginary modes in it are weak evidence of instability. They came out at q = (0, 0.5, 0), 1.23i THz (its cell is too large to follow); q = (0, 0.5, 0.5), 1.23i THz (its cell is too large to follow).
On the mesh, 0.3% of the modes came out below 0.3i THz. Imaginary modes count as real in what follows.
The zero-point energy is 51.9 meV/atom. The vibrational free energy is 12.9 meV/atom at 300 K and -236.9 at 900 K, with entropies of 3.06 and 6.12 k per atom.

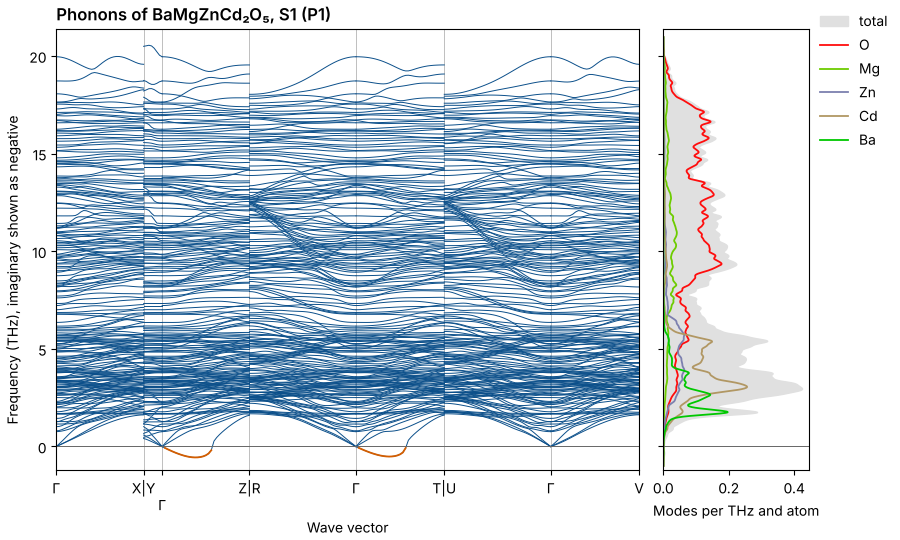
The phonon dispersion of S1, the lowest state, and its density of states by element, from finite displacements in a supercell of 960 atoms in the learned potential, with no splitting of longitudinal and transverse optical modes at Γ. A branch dips to 0.56i THz, but only where it is interpolated: at the wave vectors that the supercell holds, none is imaginary. The search's smaller supercell had given 1.23i THz at q = (0, 0.5, 0), which this one doesn't bear out. The top tenth of the frequency range, which ends near 20.6 THz, is 73% O and 24% Mg by kinetic energy, and the lowest 15% of the modes are 43% Ba and 36% Cd.

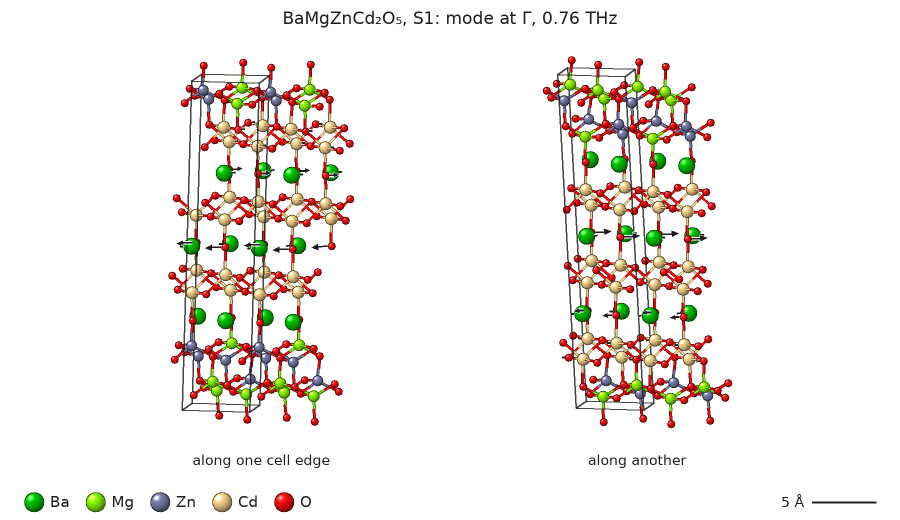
The lowest optical mode at Γ, in S1: 0.76 THz (25 cm⁻¹). By kinetic energy it is 35% O, 33% Cd and 31% Ba. The arrows give the atoms' displacements, much enlarged and seen along two edges of the cell. Those under 15% of the largest are left out.

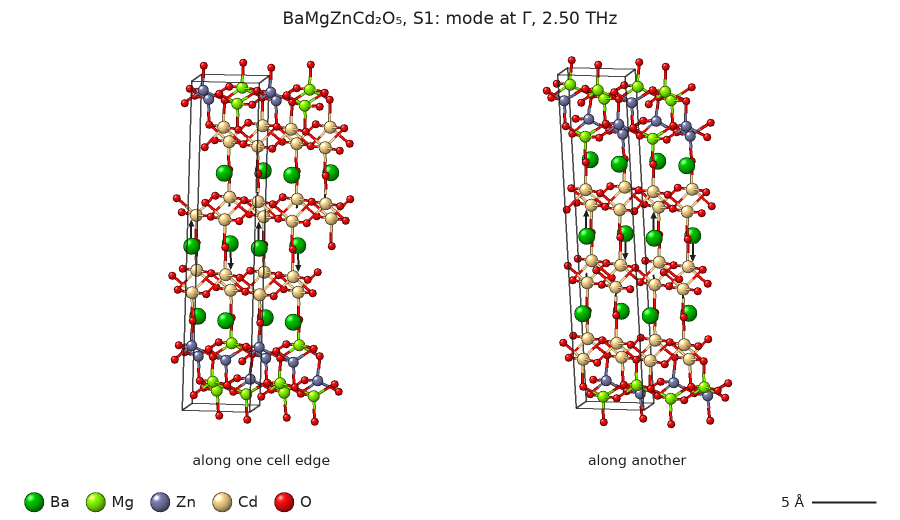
The mode at Γ in which Ba carries most of the motion, in S1: 2.50 THz (83 cm⁻¹). By kinetic energy it is 91% Ba. The arrows give the atoms' displacements, much enlarged and seen along two edges of the cell. Those under 15% of the largest are left out.

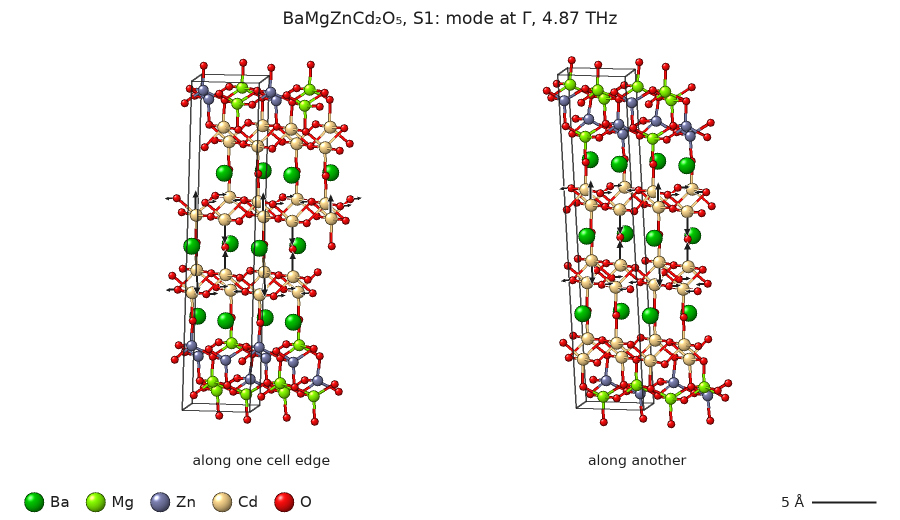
The mode at Γ in which Cd carries most of the motion, in S1: 4.87 THz (162 cm⁻¹). By kinetic energy it is 95% Cd. The arrows give the atoms' displacements, much enlarged and seen along two edges of the cell. Those under 15% of the largest are left out.

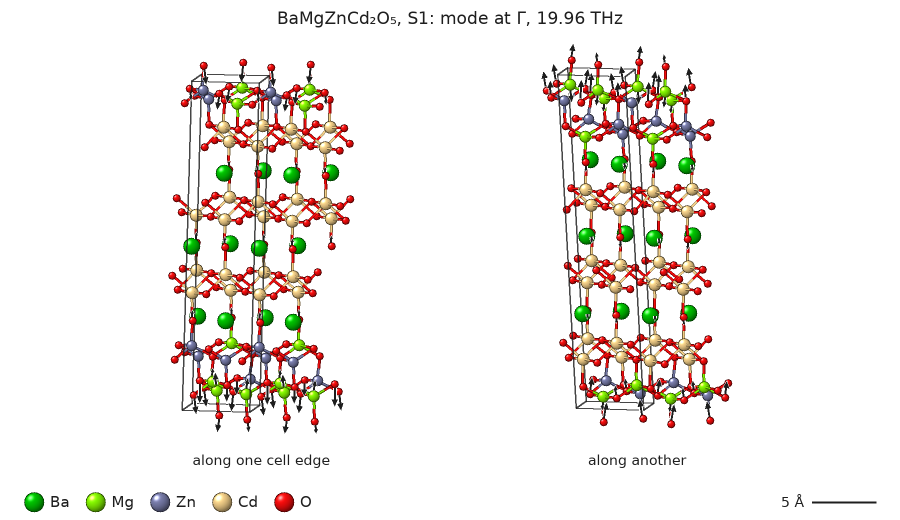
The highest mode at Γ, in S1: 19.96 THz (666 cm⁻¹). By kinetic energy it is 71% O and 25% Mg. The arrows give the atoms' displacements, much enlarged and seen along two edges of the cell. Those under 15% of the largest are left out.

## S2, at +1.1 meV/atom

Harmonic phonons, in a supercell of 120 atoms: the mean frequency is 8.21 THz and the highest 18.83 THz.
At Γ, in THz: 0.00 0.00 0.00 1.37 1.45 1.57 1.89 2.31 2.35 2.60 2.66 2.84 2.92 3.05 3.09 3.20 3.54 3.76 3.87 3.93 4.16 4.27 4.38 4.51 4.85 5.05 5.33 6.31 6.56 6.79 6.89 6.92 6.97 7.32 7.35 7.94 8.62 8.97 9.13 9.59 9.85 10.38 11.74 11.99 12.40 12.55 12.96 13.03 13.30 13.37 13.38 13.62 14.22 14.71 16.76 16.79 16.83 17.09 17.95 18.83
At the few wave vectors tested for instability, no mode lies below 0.3i THz.
The zero-point energy is 50.9 meV/atom. The vibrational free energy is 13.1 meV/atom at 300 K and -235.3 at 900 K, with entropies of 3.03 and 6.10 k per atom.

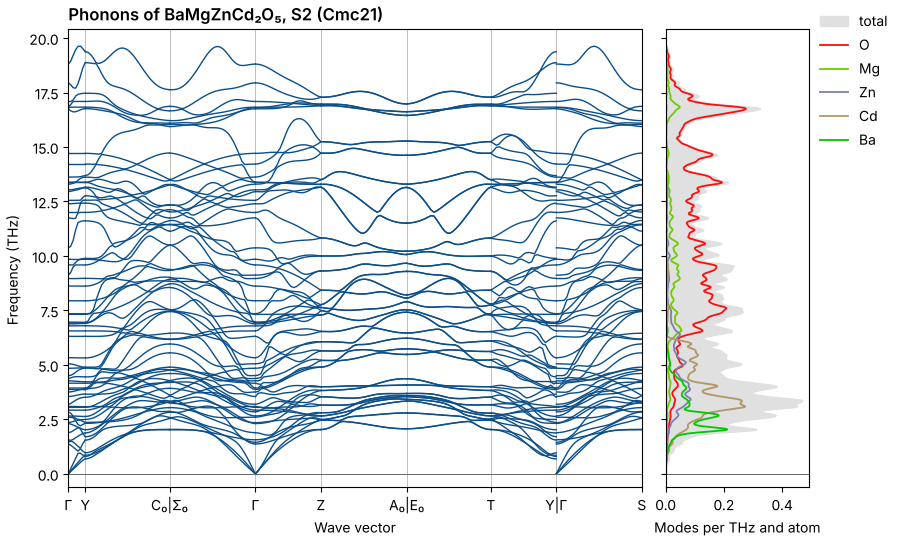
The phonon dispersion of S2, at +1.1 meV/atom, and its density of states by element, from finite displacements in a supercell of 960 atoms in the learned potential, with no splitting of longitudinal and transverse optical modes at Γ. No branch is imaginary. The top tenth of the frequency range, which ends near 19.6 THz, is 72% O and 25% Mg by kinetic energy, and the lowest 15% of the modes are 41% Ba and 41% Cd.

## S27, at +3.8 meV/atom

Harmonic phonons, in a supercell of 200 atoms: the mean frequency is 8.24 THz and the highest 20.18 THz.
This small supercell only interpolates most wave vectors, so imaginary modes in it are weak evidence of instability. They came out at q = (0, 0.5, 0), 0.54i THz (its cell is too large to follow); q = (0, 0.5, 0.5), 0.54i THz (its cell is too large to follow).
On the mesh, 0.2% of the modes came out below 0.3i THz. Imaginary modes count as real in what follows.
The zero-point energy is 51.2 meV/atom. The vibrational free energy is 12.3 meV/atom at 300 K and -238.2 at 900 K, with entropies of 3.07 and 6.14 k per atom.

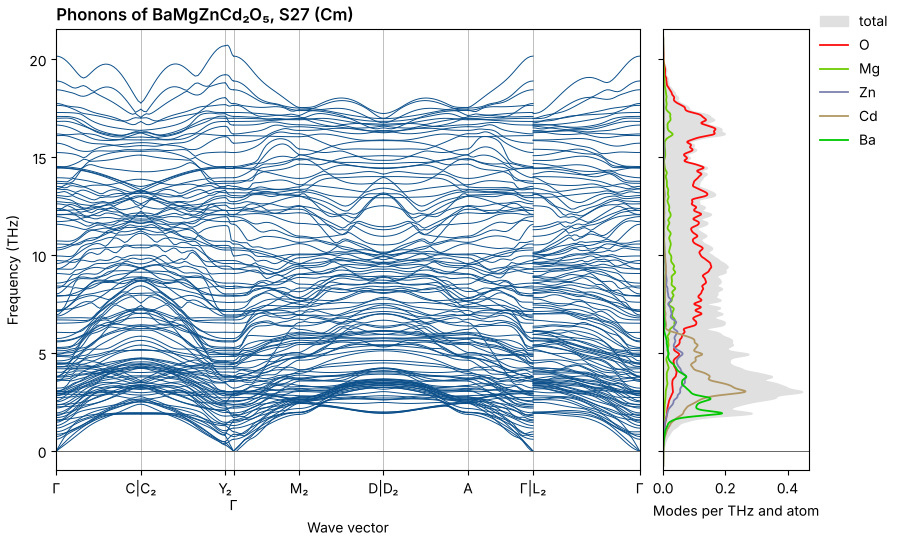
The phonon dispersion of S27, at +3.8 meV/atom, and its density of states by element, from finite displacements in a supercell of 1280 atoms in the learned potential, with no splitting of longitudinal and transverse optical modes at Γ. No branch is imaginary by more than 0.1i THz. The search's smaller supercell had given 0.54i THz at q = (0, 0.5, 0), which this one doesn't bear out. The top tenth of the frequency range, which ends near 20.7 THz, is 69% O and 29% Mg by kinetic energy, and the lowest 15% of the modes are 42% Ba and 39% Cd.
